# Adsorption of small molecules: Ca9Ge4Kr5O27, polymorph S36

The nominal charges in Ca9Ge4Kr5O27 are Ca +2, Ge +4, Kr +4 and O -2.

## Set-up

The slabs are cut from polymorph S36, as DFT relaxed it. Its indices are those of the surface energies.

The adsorption energy is E = E_both − E_slab − E_molecule, which is negative where the molecule binds. It bears on how the crystal takes to air, and on its use as a sensor or a catalyst.

The face is (001), on its best cut. It is the upper side of the (001) slab, whose other side differs and isn't searched. It is in a slab of 90 atoms whose surface cell is 11.59 by 8.30 Å at 91.7°, with one molecule in it. The sites are searched in PET-MAD, an open machine-learned potential trained on r²SCAN, with the D3 dispersion correction added. In each try the molecule is turned at random, lowered at a random place until it touches, and relaxed together with 6 of the slab's atoms. Those over 4 Å under the top are held. So are the magnetic atoms and their nearest neighbours, out to 1.15 times each one's shortest distance, where PET-OMat had relaxed them, since PET-MAD has no spin. Any binding to them is therefore unsure, in either direction. Water is also started split, as OH and H. A molecule counts as split if its own bonds have changed. After each try the molecule is taken away and the face relaxed again. If that lies over 0.05 eV under the clean face, the molecule has also set off a change of the face, and E_slab is the changed face's energy. A try doesn't count if it gains over 6 eV, if it only swaps an H with the slab, or if the molecule or a piece of it ends over 4.5 Å from the slab.

## The search

PET-MAD returned −536.8725 eV for the clean slab, and the following for the molecules alone.

| Molecule | Energy (eV) | Bonds (Å) |
| --- | --- | --- |
| H₂O | −15.3019 | O–H 0.96, O–H 0.96 |
| CO₂ | −24.7570 | C–O 1.16, C–O 1.16 |
| CO | −16.0395 | O–C 1.13 |
| NH₃ | −20.7768 | N–H 1.01, N–H 1.01, N–H 1.01 |

### H₂O

The contacts are the shortest distance from each of the molecule's elements to the slab, and name the molecule's atom first. The height is its mean above the face's outermost atom.

| Started | Ended | Energy (eV) | E_slab (eV) | Adsorption energy (eV) | Its bonds (Å) | Closest contacts (Å) | Height (Å) | Face's largest move (Å) | Counts |
| --- | --- | --- | --- | --- | --- | --- | --- | --- | --- |
| whole | whole | −552.4537 | −536.8725 | −0.279 | O–H 0.96, O–H 0.96 | H–O 2.23, O–O 2.83 | −3.99 | 3.52 | yes |
| split | whole | −552.3437 | −536.8725 | −0.169 | O–H 0.96, O–H 0.96 | H–O 2.29, O–O 3.18 | −4.75 | 5.14 | yes |
| whole | whole | −552.3206 | −536.8725 | −0.146 | O–H 0.96, O–H 0.96 | H–O 2.35, O–O 3.28 | −1.45 | 1.30 | yes |
| split | whole | −552.3198 | −536.8725 | −0.145 | O–H 0.96, O–H 0.96 | H–O 2.22, O–O 3.15 | −1.74 | 1.50 | yes |
| split | whole | −552.3165 | −536.8725 | −0.142 | O–H 0.96, O–H 0.96 | H–O 2.33, O–O 3.27 | −1.62 | 1.35 | yes |
| whole | whole | −552.2963 | −536.8725 | −0.122 | O–H 0.96, O–H 0.96 | H–O 2.24, O–O 3.08 | −0.44 | 1.03 | yes |
| whole | whole | −552.2713 | −536.8725 | −0.097 | O–H 0.96, O–H 0.96 | H–O 2.20, O–O 3.16 | 0.54 | 0.79 | yes |
| whole | whole | −552.2647 | −536.8725 | −0.090 | O–H 0.96, O–H 0.96 | H–O 2.13, O–O 3.03 | 0.28 | 0.54 | yes |
| whole | whole | −552.2353 | −536.8725 | −0.061 | O–H 0.96, O–H 0.96 | H–O 2.43, O–O 2.69 | 0.18 | 0.95 | yes |
| whole | whole | −552.2104 | −536.8725 | −0.036 | O–H 0.96, O–H 0.96 | H–O 2.38, O–O 2.97 | 0.17 | 1.11 | yes |
| split | whole | −552.2049 | −536.8725 | −0.030 | O–H 0.96, O–H 0.96 | H–Kr 3.53, O–Kr 3.95 | 0.59 | 0.87 | yes |
| whole | whole | −552.1928 | −536.8725 | −0.018 | O–H 0.96, O–H 0.96 | H–Kr 3.49, O–Kr 4.19 | 2.98 | 0.64 | yes |
| whole | whole | −552.1793 | −536.8725 | −0.005 | O–H 0.96, O–H 0.96 | H–Kr 3.51, O–Kr 4.24 | 2.50 | 1.01 | yes |
| whole | whole | −552.1765 | −536.8725 | −0.002 | O–H 0.96, O–H 0.96 | H–O 3.10, O–O 3.89 | 1.03 | 0.70 | yes |
| whole | whole | −552.1758 | −536.8725 | −0.001 | O–H 0.96, O–H 0.96 | H–Kr 3.62, O–Kr 3.90 | 0.95 | 1.06 | yes |
| whole | whole | −552.1714 | −536.8725 | 0.003 | O–H 0.96, O–H 0.96 | H–Kr 3.43, O–Kr 3.88 | 0.07 | 1.64 | yes |
| whole | whole | −552.1458 | −536.8725 | 0.029 | O–H 0.96, O–H 0.96 | H–Kr 3.34, O–Kr 3.84 | 1.70 | 0.57 | yes |
| whole | whole | −552.1387 | −536.8725 | 0.036 | O–H 0.96, O–H 0.96 | H–Kr 3.59, O–Kr 4.04 | 1.77 | 0.86 | yes |
| split | split | −551.9529 | −536.8725 | 0.222 | O–H 0.98 | H–O 0.98, O–O 1.48 | −3.38 | 1.84 | yes |
| split | split | −551.8217 | −536.8725 | 0.353 | O–H 0.97 | H–O 0.98, O–O 1.49 | −1.67 | 0.86 | yes |
| split | split | −551.7634 | −536.8725 | 0.411 | O–H 0.97 | H–O 0.98, O–O 1.51 | −1.40 | 0.62 | yes |
| split | split | −551.4431 | −536.8725 | 0.731 | O–H 0.97 | H–O 0.99, O–O 1.54 | −1.22 | 0.56 | yes |
| split | split | −551.3269 | −536.8725 | 0.848 | O–H 0.97 | H–O 1.00, O–O 1.53 | −1.83 | 0.52 | yes |
| split | split | −551.2972 | −536.8725 | 0.877 | O–H 0.97 | H–O 0.98, O–O 1.55 | −2.04 | 0.89 | yes |
| split | split | −551.2061 | −536.8725 | 0.968 | O–H 0.97 | H–O 0.99, O–O 1.50 | −4.40 | 2.07 | yes |
| split | split | −547.3934 | −536.8725 | 4.781 | O–H 1.07 | H–Kr 1.46, O–O 1.71 | −0.61 | 0.98 | yes, though still falling |
| split | split | −547.2645 | −536.8725 | 4.910 | O–H 0.96 | H–Kr 1.61, O–Kr 2.19 | 0.24 | 1.36 | yes |
| split | split | −546.6053 | −536.8725 | 5.569 | O–H 0.97 | H–Kr 1.65, O–Kr 2.95 | −0.36 | 0.72 | yes, though still falling |

### CO₂

| Started | Ended | Energy (eV) | E_slab (eV) | Adsorption energy (eV) | Its bonds (Å) | Closest contacts (Å) | Height (Å) | Face's largest move (Å) | Counts |
| --- | --- | --- | --- | --- | --- | --- | --- | --- | --- |
| whole | whole | −561.8569 | −536.8725 | −0.227 | C–O 1.16, C–O 1.16 | C–O 2.89, O–O 3.07 | 0.93 | 0.88 | yes |
| whole | whole | −561.8498 | −536.8725 | −0.220 | C–O 1.16, C–O 1.16 | C–O 2.90, O–O 3.10 | 1.12 | 0.50 | yes |
| whole | whole | −561.8486 | −536.8725 | −0.219 | C–O 1.16, C–O 1.16 | O–Kr 3.88, C–Kr 3.90 | 2.84 | 0.84 | yes |
| whole | whole | −561.8469 | −536.8725 | −0.217 | C–O 1.16, C–O 1.16 | C–O 3.00, O–O 3.10 | 1.00 | 0.72 | yes |
| whole | whole | −561.8467 | −536.8725 | −0.217 | C–O 1.16, C–O 1.16 | C–O 3.04, O–O 3.21 | 1.06 | 0.65 | yes |
| whole | whole | −561.8444 | −536.8725 | −0.215 | C–O 1.16, C–O 1.16 | O–O 3.13, C–O 3.28 | 0.64 | 0.42 | yes |
| whole | whole | −561.8405 | −536.8725 | −0.211 | C–O 1.16, C–O 1.16 | O–Kr 3.71, C–Kr 3.73 | 3.33 | 0.44 | yes |
| whole | whole | −561.8297 | −536.8725 | −0.200 | C–O 1.16, C–O 1.16 | O–Kr 3.77, C–Kr 4.00 | 2.22 | 0.78 | yes |
| whole | whole | −561.8270 | −536.8725 | −0.197 | C–O 1.16, C–O 1.16 | C–O 2.82, O–O 2.95 | 0.62 | 0.89 | yes |
| whole | whole | −561.8167 | −536.8725 | −0.187 | C–O 1.16, C–O 1.16 | O–O 3.02, C–O 3.91 | 0.51 | 0.68 | yes |
| whole | whole | −561.8152 | −536.8725 | −0.186 | C–O 1.16, C–O 1.16 | C–Kr 3.66, O–Kr 3.78 | 2.41 | 0.88 | yes |
| whole | whole | −561.8039 | −536.8725 | −0.174 | C–O 1.16, C–O 1.16 | O–Kr 3.70, C–Kr 3.71 | 1.91 | 0.75 | yes |
| whole | whole | −561.7957 | −536.8725 | −0.166 | C–O 1.16, C–O 1.16 | O–Kr 3.62, C–Kr 4.04 | 2.68 | 0.61 | yes |
| whole | whole | −561.7906 | −536.8725 | −0.161 | C–O 1.16, C–O 1.16 | O–O 3.23, C–Kr 3.57 | 0.38 | 0.83 | yes |

### CO

| Started | Ended | Energy (eV) | E_slab (eV) | Adsorption energy (eV) | Its bonds (Å) | Closest contacts (Å) | Height (Å) | Face's largest move (Å) | Counts |
| --- | --- | --- | --- | --- | --- | --- | --- | --- | --- |
| whole | whole | −553.0218 | −536.8725 | −0.110 | O–C 1.12 | C–Kr 4.18, O–Kr 4.21 | 3.19 | 0.62 | yes |
| whole | whole | −553.0149 | −536.8725 | −0.103 | O–C 1.12 | O–Kr 4.22, C–Kr 4.75 | 3.92 | 0.39 | yes |
| whole | whole | −553.0077 | −536.8725 | −0.096 | O–C 1.12 | C–Kr 4.26, O–Kr 4.33 | 3.75 | 0.40 | yes |
| whole | whole | −553.0024 | −536.8725 | −0.090 | O–C 1.13 | C–O 2.72, O–O 3.01 | −1.60 | 2.30 | yes |
| whole | whole | −552.9759 | −536.8725 | −0.064 | O–C 1.13 | O–O 3.09, C–O 3.28 | 1.27 | 0.61 | yes |
| whole | whole | −552.9682 | −536.8725 | −0.056 | O–C 1.13 | O–O 2.99, C–O 3.12 | 0.78 | 0.86 | yes |
| whole | whole | −552.9623 | −536.8725 | −0.050 | O–C 1.13 | O–O 3.09, C–O 3.13 | 0.93 | 0.91 | yes |
| whole | whole | −552.9586 | −536.8725 | −0.047 | O–C 1.12 | C–Kr 4.33, O–Kr 4.41 | 2.34 | 0.78 | yes |
| whole | whole | −552.9578 | −536.8725 | −0.046 | O–C 1.13 | O–O 3.09, C–O 3.37 | 0.21 | 0.53 | yes |
| whole | whole | −552.9548 | −536.8725 | −0.043 | O–C 1.12 | C–Kr 3.79, O–Kr 4.04 | 2.77 | 0.42 | yes |
| whole | whole | −552.9536 | −536.8725 | −0.042 | O–C 1.12 | O–Kr 3.86, C–Kr 4.12 | 2.43 | 0.35 | yes |
| whole | whole | −552.9528 | −536.8725 | −0.041 | O–C 1.13 | C–O 2.74, O–O 2.85 | 0.81 | 0.55 | yes |
| whole | whole | −552.9339 | −536.8725 | −0.022 | O–C 1.13 | O–O 3.00, C–O 3.02 | 0.62 | 0.68 | yes |
| whole | whole | −552.9130 | −536.8725 | −0.001 | O–C 1.13 | C–Kr 3.89, O–Kr 4.35 | 1.39 | 0.95 | yes |

### NH₃

| Started | Ended | Energy (eV) | E_slab (eV) | Adsorption energy (eV) | Its bonds (Å) | Closest contacts (Å) | Height (Å) | Face's largest move (Å) | Counts |
| --- | --- | --- | --- | --- | --- | --- | --- | --- | --- |
| whole | whole | −558.2071 | −536.8725 | −0.558 | N–H 1.01, N–H 1.01, N–H 1.01 | H–O 2.13, N–O 2.22 | −4.36 | 3.11 | yes |
| whole | whole | −557.8583 | −536.8725 | −0.209 | N–H 1.01, N–H 1.01, N–H 1.01 | H–O 2.26, N–O 2.44 | −0.13 | 0.72 | yes |
| whole | whole | −557.8566 | −536.8725 | −0.207 | N–H 1.00, N–H 1.01, N–H 1.01 | N–O 2.25, H–O 2.61 | −0.39 | 0.78 | yes |
| whole | whole | −557.8387 | −536.8725 | −0.189 | N–H 1.00, N–H 1.01, N–H 1.01 | H–O 2.26, N–O 2.44 | −0.03 | 0.65 | yes |
| whole | whole | −557.7217 | −536.8725 | −0.072 | N–H 1.01, N–H 1.01, N–H 1.01 | H–O 2.26, N–O 3.25 | 0.95 | 0.84 | yes |
| whole | whole | −557.7213 | −536.8725 | −0.072 | N–H 1.01, N–H 1.01, N–H 1.01 | H–O 2.24, N–O 3.24 | 1.49 | 0.38 | yes |
| whole | whole | −557.7128 | −536.8725 | −0.064 | N–H 1.01, N–H 1.01, N–H 1.01 | H–O 2.18, N–O 3.18 | 0.13 | 0.76 | yes |
| whole | whole | −557.6761 | −536.8725 | −0.027 | N–H 1.01, N–H 1.01, N–H 1.01 | H–O 3.66, N–Kr 4.40 | 1.36 | 1.06 | yes |
| whole | whole | −557.6749 | −536.8725 | −0.026 | N–H 1.01, N–H 1.01, N–H 1.01 | H–O 3.08, N–O 4.05 | 1.26 | 0.71 | yes |
| whole | whole | −557.6586 | −536.8725 | −0.009 | N–H 1.01, N–H 1.01, N–H 1.01 | H–Kr 3.82, N–Kr 4.39 | 3.09 | 0.72 | yes |
| whole | whole | −557.6514 | −536.8725 | −0.002 | N–H 1.01, N–H 1.01, N–H 1.01 | H–Kr 3.77, N–Kr 4.38 | 3.30 | 0.44 | yes |
| whole | whole | −557.6338 | −536.8725 | 0.015 | N–H 1.01, N–H 1.01, N–H 1.01 | H–Kr 3.62, N–Kr 3.99 | 2.23 | 0.95 | yes |
| whole | whole | −557.6305 | −536.8725 | 0.019 | N–H 1.01, N–H 1.01, N–H 1.01 | H–Kr 3.71, N–Kr 4.29 | 2.70 | 0.45 | yes |
| whole | whole | −557.6064 | −536.8725 | 0.043 | N–H 1.01, N–H 1.01, N–H 1.01 | H–Kr 3.52, N–Kr 3.97 | 0.69 | 1.95 | yes |

For the most strongly bound try, NH₃, E = −558.2071 − (−536.8725) − (−20.7768) = −0.558 eV. The whole search took 9 minutes on a machine with 60 CPU cores.

## Result

| Molecule | PET-MAD (eV) | Closest contacts (Å) |
| --- | --- | --- |
| NH₃ | −0.56 | H–O 2.13, N–O 2.22 |
| H₂O | −0.28 | H–O 2.23, O–O 2.83 |
| CO₂ | −0.23 | C–O 2.89, O–O 3.07 |
| CO | −0.11 | C–Kr 4.18, O–Kr 4.21 |
| H₂O, split | 0.22 | H–O 0.98, O–O 1.48 |

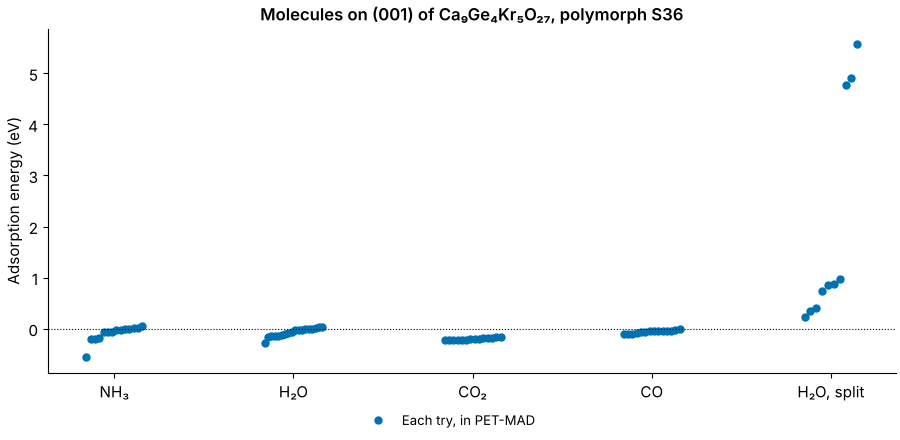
The adsorption energy at the end of each try that counts. Below zero the molecule is bound.

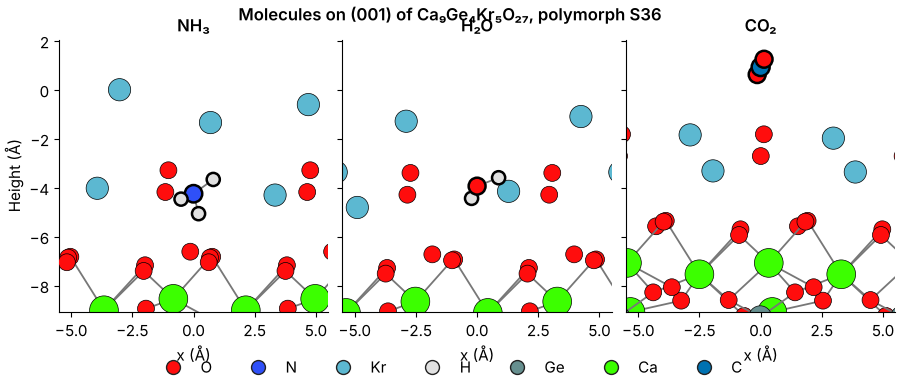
The geometries of the most strongly bound molecules in PET-MAD, seen along y, with a slice of the slab 7.2 Å deep. The molecule's atoms have heavy outlines and are drawn in front, and heights are from the face's outermost atom, which can lie outside the slice.

## Limits

These are static energies at 0 K for one molecule in each cell, with no zero-point energy or entropy. No barrier to splitting was calculated, and a search from random starts can miss the lowest site. Molecules with a spin, such as O₂, were left out, as PET-MAD has none. CO₂ was only started straight, and its lowest try stayed nearly so. Bent and bonded to the face, it might bind far more strongly. Under NH₃ an atom of the face moves 3.1 Å. Under H₂O an atom of the face moves 3.5 Å. Under H₂O, split, an atom of the face moves 1.8 Å. No try has a value in DFT, so these have no error bar.

## Warnings and later runs

These are from the report's output for this calculation, and apply here too.

PET-MAD usually overbinds CO₂. On other faces, DFT bound it more weakly in 95% of 257 checks, by a median of 0.15 eV, or 28%.
